# Isotope shifts of the vibrations: Tl4Bi3Sb13, polymorph F2

Tl4Bi3Sb13 is treated as an alloy, with no charges.

## Ordering F2-184 (P1)

It stands for 58% of the polymorph at 300 K. Such shares take in the orderings that have had no DFT themselves, which hold 32% of the polymorph, and for which a calculated one is only a stand-in. Its modes are its own, so what follows isn't averaged with other orderings.

The modes are from r²SCAN+rVV10, in our DFT code. The log of the vibrations tells of the occupations.

Changing an isotope changes the masses and leaves the force constants alone, so the shifts show which atoms each line belongs to. The dynamical matrix was built again from the force constants that were calculated for the vibrations at Γ, with each of the elements below in turn given another mass, and modes were paired by the overlap of their eigenvectors. A star marks a pair whose squared overlap is under 0.7, where the new mass mixes neighbouring modes and the shift means little. The masses are physical constants.

| Element | Usual mass (amu) | Substituted mass (amu) |
| --- | --- | --- |
| Sb | 121.760 | 122.904 |

| cm⁻¹ | Symmetry | Sb's share (%), and shift with ¹²³Sb (cm⁻¹) |
| --- | --- | --- |
| 4.6 | A | 25, -0.01 |
| 10.3 | A | 30, -0.01 |
| 12.2 | A | 42, -0.02 |
| 12.4 | A | 46, -0.03 |
| 14.1 | A | 29, -0.02 |
| 15.7 | A | 33, -0.02 |
| 17.3 | A | 37, -0.03 |
| 18.0 | A | 40, -0.03 |
| 18.8 | A | 50, -0.04 |
| 20.4 | A | 41, -0.04 |
| 21.1 | A | 21, -0.02 |
| 21.9 | A | 28, -0.03 |
| 22.9 | A | 7, -0.01 |
| 23.7 | A | 18, -0.02 |
| 26.1 | A | 24, -0.03 |
| 26.3 | A | 65, -0.08 |
| 27.5 | A | 21, -0.03 |
| 28.5 | A | 16, -0.02 |
| 29.2 | A | 22, -0.03 |
| 30.4 | A | 3, 0.00 |
| 31.6 | A | 26, -0.04 |
| 32.5 | A | 19, -0.03 |
| 32.7 | A | 33, -0.05 |
| 33.0 | A | 49, -0.08 |
| 34.2 | A | 32, -0.05 |
| 34.8 | A | 42, -0.07 |
| 35.1 | A | 17, -0.03 |
| 36.1 | A | 36, -0.06 |
| 36.4 | A | 17, -0.03 |
| 37.5 | A | 42, -0.07 |
| 37.7 | A | 43, -0.08 |
| 38.2 | A | 32, -0.06 |
| 39.2 | A | 57, -0.11 |
| 39.3 | A | 36, -0.06 |
| 40.2 | A | 78, -0.15 |
| 40.8 | A | 40, -0.08 |
| 41.6 | A | 57, -0.11 |
| 41.7 | A | 55, -0.11 |
| 42.6 | A | 40, -0.09 |
| 43.5 | A | 59, -0.12 |
| 43.6 | A | 63, -0.13 |
| 44.3 | A | 47, -0.10 |
| 44.5 | A | 83, -0.17 |
| 44.8 | A | 70, -0.15 |
| 44.9 | A | 69, -0.14 |
| 45.4 | A | 37, -0.08 |
| 46.0 | A | 40, -0.09 |
| 46.5 | A | 13, -0.03 |
| 46.9 | A | 67, -0.14 |
| 47.2 | A | 59, -0.13 |
| 47.8 | A | 54, -0.12 |
| 49.6 | A | 63, -0.15 |
| 49.8 | A | 35, -0.10 |
| 50.1 | A | 74, -0.18 |
| 50.4 | A | 67, -0.14 |
| 50.6 | A | 68, -0.16 |
| 50.9 | A | 40, -0.13* |
| 50.9 | A | 46, -0.07* |
| 51.7 | A | 45, -0.11 |
| 52.3 | A | 68, -0.17 |
| 53.0 | A | 51, -0.12 |
| 53.9 | A | 15, 0.01* |
| 54.0 | A | 87, -0.27* |
| 54.2 | A | 30, -0.08 |
| 54.6 | A | 47, -0.12 |
| 55.2 | A | 77, -0.20 |
| 55.5 | A | 93, -0.24 |
| 56.2 | A | 70, -0.18 |
| 56.3 | A | 91, -0.24 |
| 57.0 | A | 85, -0.23 |
| 57.4 | A | 81, -0.22 |
| 57.9 | A | 72, -0.19 |
| 58.4 | A | 54, -0.15 |
| 59.5 | A | 32, -0.09 |
| 59.9 | A | 91, -0.26 |
| 60.5 | A | 38, -0.12 |
| 60.8 | A | 87, -0.25 |
| 61.0 | A | 64, -0.17 |
| 62.7 | A | 82, -0.24 |
| 63.0 | A | 85, -0.25 |
| 63.1 | A | 85, -0.25 |
| 63.9 | A | 72, -0.21 |
| 63.9 | A | 97, -0.29 |
| 64.2 | A | 59, -0.18 |
| 65.0 | A | 25, -0.07 |
| 65.7 | A | 20, -0.06 |
| 67.1 | A | 39, -0.13 |
| 67.9 | A | 41, -0.12 |
| 69.5 | A | 2, -0.01 |
| 70.0 | A | 77, -0.25 |
| 70.4 | A | 54, -0.18 |
| 71.2 | A | 76, -0.25 |
| 73.7 | A | 41, -0.14 |
| 73.9 | A | 1, 0.00 |
| 74.8 | A | 10, -0.09* |
| 74.9 | A | 37, -0.08* |
| 75.7 | A | 59, -0.20 |
| 76.9 | A | 66, -0.23 |
| 78.4 | A | 53, -0.19 |
| 81.1 | A | 88, -0.33 |
| 82.4 | A | 62, -0.26 |
| 83.1 | A | 54, -0.19 |
| 84.0 | A | 63, -0.26 |
| 84.6 | A | 66, -0.26 |
| 84.9 | A | 54, -0.19 |
| 86.1 | A | 88, -0.35 |
| 86.4 | A | 78, -0.32 |
| 87.4 | A | 73, -0.29 |
| 88.8 | A | 43, -0.18 |
| 90.2 | A | 8, -0.03 |
| 91.9 | A | 79, -0.34 |
| 101.1 | A | 68, -0.32 |
| 108.3 | A | 76, -0.39 |
| 110.2 | A | 68, -0.35 |
| 111.2 | A | 86, -0.44 |
| 113.7 | A | 84, -0.44 |
| 116.5 | A | 74, -0.40 |
| 117.3 | A | 81, -0.44 |
| 117.9 | A | 80, -0.44 |
| 118.8 | A | 76, -0.42 |
| 119.1 | A | 76, -0.42 |
| 121.6 | A | 91, -0.52 |
| 121.8 | A | 72, -0.41 |
| 122.1 | A | 86, -0.48 |
| 122.8 | A | 85, -0.49 |
| 124.5 | A | 82, -0.47 |
| 125.3 | A | 94, -0.55 |
| 126.3 | A | 80, -0.47 |
| 128.3 | A | 76, -0.46 |
| 128.7 | A | 90, -0.54 |
| 129.5 | A | 83, -0.50 |
| 130.2 | A | 97, -0.59 |
| 131.3 | A | 96, -0.59 |
| 131.8 | A | 96, -0.59 |
| 132.2 | A | 93, -0.57 |
| 133.9 | A | 80, -0.50 |
| 134.4 | A | 85, -0.54 |
| 134.5 | A | 91, -0.57 |
| 134.7 | A | 92, -0.58 |
| 135.5 | A | 96, -0.61 |
| 135.7 | A | 88, -0.56 |
| 136.4 | A | 92, -0.59 |
| 137.6 | A | 92, -0.59 |
| 137.7 | A | 95, -0.61 |
| 139.1 | A | 95, -0.62 |
| 139.3 | A | 98, -0.63 |
| 140.1 | A | 90, -0.59 |
| 140.6 | A | 97, -0.64 |
| 140.9 | A | 100, -0.65 |
| 141.9 | A | 95, -0.63 |
| 143.0 | A | 95, -0.64 |
| 143.3 | A | 100, -0.67 |
| 143.8 | A | 98, -0.66 |
| 144.0 | A | 100, -0.67 |
| 144.6 | A | 94, -0.63 |
| 145.8 | A | 96, -0.65 |
| 146.1 | A | 99, -0.68 |
| 147.5 | A | 96, -0.66 |
| 148.1 | A | 95, -0.66 |
| 148.3 | A | 98, -0.68 |
| 149.3 | A | 99, -0.69 |
| 149.6 | A | 99, -0.69 |
| 150.1 | A | 97, -0.68 |
| 152.0 | A | 98, -0.70 |
| 153.1 | A | 97, -0.69 |
| 154.0 | A | 99, -0.71 |
| 154.9 | A | 99, -0.72 |
| 155.8 | A | 97, -0.71 |
| 157.5 | A | 100, -0.73 |
| 157.6 | A | 99, -0.73 |
| 159.1 | A | 100, -0.74 |
| 160.1 | A | 100, -0.75 |
| 161.4 | A | 98, -0.74 |
| 164.1 | A | 97, -0.74 |
| 168.1 | A | 99, -0.77 |
| 168.5 | A | 99, -0.77 |
| 168.8 | A | 99, -0.78 |

For a small change of mass, or a mode that the element dominates, and unless the mode mixes with a near one of its own symmetry, a shift is close to ω[√(1 − s(1 − m/m′)) − 1], where m and m′ are the two masses and s is the element's share of the kinetic energy. That is exact for a diatomic molecule, and for any mode to first order in the change of mass. For the mode at 169 cm⁻¹ (A) with ¹²³Sb that is 168.8 × [√(1 − 0.992 × 0.0093) − 1] = -0.78 cm⁻¹, against -0.78 from the whole matrix. The shifts are harmonic, and leave out the change of volume and the disorder of a mixture of isotopes.

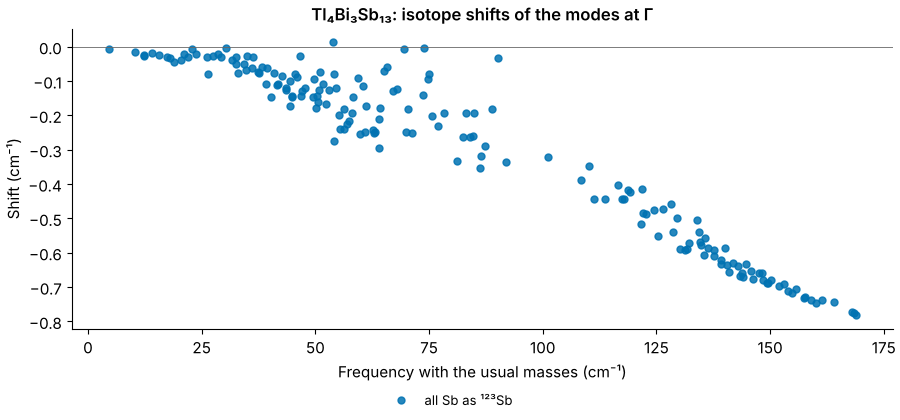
How far each real mode at Γ of ordering F2-184 (P1) moves when all atoms of one element are given another isotope's mass.

## Ordering F2-48 (P1)

It stands for 41% of the polymorph at 300 K. Such shares take in the orderings that have had no DFT themselves, which hold 32% of the polymorph, and for which a calculated one is only a stand-in. Its modes are its own, so what follows isn't averaged with other orderings.

The modes are from r²SCAN+rVV10, in our DFT code. The log of the vibrations tells of the occupations. The log of the vibrations tells of the occupations.

Changing an isotope changes the masses and leaves the force constants alone, so the shifts show which atoms each line belongs to. The dynamical matrix was built again from the force constants that were calculated for the vibrations at Γ, with each of the elements below in turn given another mass, and modes were paired by the overlap of their eigenvectors. A star marks a pair whose squared overlap is under 0.7, where the new mass mixes neighbouring modes and the shift means little. The masses are physical constants.

| Element | Usual mass (amu) | Substituted mass (amu) |
| --- | --- | --- |
| Sb | 121.760 | 122.904 |

| cm⁻¹ | Symmetry | Sb's share (%), and shift with ¹²³Sb (cm⁻¹) |
| --- | --- | --- |
| 9.4 | A | 9, 0.00 |
| 10.4 | A | 39, -0.02 |
| 10.7 | A | 26, -0.01 |
| 12.2 | A | 41, -0.02 |
| 13.3 | A | 43, -0.03 |
| 14.2 | A | 13, -0.01 |
| 16.6 | A | 43, -0.03 |
| 18.3 | A | 62, -0.05 |
| 19.3 | A | 37, -0.03 |
| 20.0 | A | 6, -0.01 |
| 20.6 | A | 45, -0.04 |
| 22.9 | A | 19, -0.02 |
| 23.5 | A | 7, -0.01 |
| 23.9 | A | 15, -0.02 |
| 24.5 | A | 11, -0.01 |
| 27.6 | A | 60, -0.08 |
| 27.7 | A | 43, -0.06 |
| 28.0 | A | 15, -0.02 |
| 30.0 | A | 17, -0.02 |
| 30.6 | A | 26, -0.04 |
| 31.5 | A | 9, -0.01 |
| 31.8 | A | 12, -0.02 |
| 32.9 | A | 23, -0.03 |
| 34.3 | A | 47, -0.08 |
| 34.8 | A | 57, -0.09 |
| 35.0 | A | 44, -0.07 |
| 36.4 | A | 31, -0.05 |
| 37.8 | A | 32, -0.06 |
| 38.6 | A | 24, -0.05 |
| 38.8 | A | 14, -0.02 |
| 39.2 | A | 40, -0.07 |
| 39.3 | A | 42, -0.08 |
| 39.9 | A | 25, -0.05 |
| 40.5 | A | 25, -0.05 |
| 40.8 | A | 55, -0.10 |
| 41.0 | A | 36, -0.07 |
| 42.1 | A | 65, -0.13 |
| 42.5 | A | 32, -0.07 |
| 42.6 | A | 50, -0.09 |
| 43.4 | A | 65, -0.13 |
| 43.6 | A | 40, -0.08 |
| 43.8 | A | 82, -0.17 |
| 44.7 | A | 64, -0.14 |
| 44.8 | A | 78, -0.17 |
| 45.1 | A | 49, -0.10 |
| 45.8 | A | 32, -0.07 |
| 46.3 | A | 86, -0.18 |
| 46.6 | A | 47, -0.10 |
| 47.9 | A | 48, -0.13* |
| 47.9 | A | 43, -0.07* |
| 48.9 | A | 66, -0.15 |
| 49.1 | A | 67, -0.16 |
| 49.3 | A | 63, -0.14 |
| 49.4 | A | 51, -0.12 |
| 50.5 | A | 78, -0.18 |
| 51.4 | A | 30, -0.07 |
| 51.7 | A | 60, -0.14 |
| 51.8 | A | 54, -0.13 |
| 51.9 | A | 50, -0.13 |
| 52.3 | A | 59, -0.15 |
| 52.6 | A | 51, -0.11 |
| 52.8 | A | 71, -0.18 |
| 54.5 | A | 92, -0.23 |
| 54.9 | A | 59, -0.16 |
| 55.6 | A | 63, -0.16 |
| 55.9 | A | 53, -0.14 |
| 56.0 | A | 51, -0.14 |
| 56.9 | A | 58, -0.17 |
| 57.0 | A | 73, -0.18 |
| 57.5 | A | 79, -0.22 |
| 57.8 | A | 53, -0.14 |
| 58.0 | A | 77, -0.20 |
| 58.2 | A | 67, -0.18 |
| 59.5 | A | 49, -0.14 |
| 60.6 | A | 86, -0.25 |
| 60.8 | A | 75, -0.21 |
| 60.9 | A | 7, -0.02 |
| 61.4 | A | 86, -0.24 |
| 61.9 | A | 81, -0.24 |
| 62.1 | A | 51, -0.15 |
| 62.7 | A | 31, -0.09 |
| 63.2 | A | 91, -0.27 |
| 64.1 | A | 62, -0.18 |
| 64.8 | A | 94, -0.29 |
| 64.9 | A | 66, -0.20 |
| 65.2 | A | 97, -0.29 |
| 65.7 | A | 36, -0.11 |
| 67.3 | A | 49, -0.16 |
| 68.2 | A | 32, -0.10 |
| 68.7 | A | 61, -0.20 |
| 70.1 | A | 74, -0.24 |
| 71.4 | A | 56, -0.18 |
| 71.9 | A | 55, -0.18 |
| 74.0 | A | 38, -0.13 |
| 75.5 | A | 60, -0.21 |
| 76.0 | A | 1, 0.00 |
| 76.4 | A | 31, -0.12 |
| 77.3 | A | 58, -0.22 |
| 77.7 | A | 17, -0.05 |
| 79.4 | A | 56, -0.21 |
| 79.7 | A | 2, -0.01 |
| 81.4 | A | 61, -0.24 |
| 82.3 | A | 78, -0.29 |
| 84.1 | A | 81, -0.32 |
| 84.4 | A | 86, -0.34 |
| 84.7 | A | 80, -0.31 |
| 85.3 | A | 78, -0.31 |
| 86.8 | A | 66, -0.27 |
| 88.0 | A | 96, -0.39 |
| 88.4 | A | 97, -0.40 |
| 89.6 | A | 9, -0.03 |
| 91.4 | A | 7, -0.03 |
| 103.6 | A | 74, -0.36 |
| 105.3 | A | 1, -0.01 |
| 111.9 | A | 85, -0.44 |
| 114.2 | A | 85, -0.45 |
| 114.6 | A | 79, -0.42 |
| 117.7 | A | 90, -0.50 |
| 118.2 | A | 79, -0.44 |
| 119.5 | A | 90, -0.50 |
| 120.5 | A | 91, -0.52 |
| 121.4 | A | 78, -0.44 |
| 122.1 | A | 97, -0.55 |
| 123.5 | A | 86, -0.49 |
| 125.6 | A | 94, -0.55 |
| 126.0 | A | 81, -0.48 |
| 127.8 | A | 84, -0.50 |
| 128.4 | A | 87, -0.52 |
| 130.2 | A | 93, -0.57 |
| 130.6 | A | 83, -0.50 |
| 131.9 | A | 95, -0.59 |
| 132.7 | A | 94, -0.58 |
| 133.0 | A | 100, -0.62 |
| 133.5 | A | 91, -0.57 |
| 135.2 | A | 87, -0.56 |
| 135.3 | A | 90, -0.56 |
| 136.0 | A | 90, -0.58 |
| 136.2 | A | 90, -0.57 |
| 137.1 | A | 94, -0.60 |
| 137.8 | A | 96, -0.62 |
| 137.9 | A | 98, -0.63 |
| 138.3 | A | 98, -0.63 |
| 138.4 | A | 96, -0.62 |
| 140.2 | A | 93, -0.61 |
| 140.5 | A | 93, -0.61 |
| 141.3 | A | 99, -0.65 |
| 141.5 | A | 94, -0.62 |
| 142.3 | A | 98, -0.65 |
| 142.6 | A | 99, -0.66 |
| 142.7 | A | 99, -0.66 |
| 143.3 | A | 100, -0.67 |
| 143.6 | A | 96, -0.64 |
| 143.7 | A | 98, -0.66 |
| 145.4 | A | 99, -0.67 |
| 146.0 | A | 96, -0.65 |
| 147.0 | A | 98, -0.67 |
| 147.5 | A | 98, -0.68 |
| 147.6 | A | 99, -0.68 |
| 148.8 | A | 98, -0.68 |
| 149.8 | A | 97, -0.68 |
| 150.6 | A | 97, -0.68 |
| 150.8 | A | 100, -0.70 |
| 151.6 | A | 99, -0.70 |
| 152.2 | A | 98, -0.69 |
| 153.7 | A | 98, -0.70 |
| 155.7 | A | 99, -0.72 |
| 156.2 | A | 99, -0.72 |
| 156.9 | A | 99, -0.72 |
| 157.3 | A | 98, -0.72 |
| 158.1 | A | 99, -0.73 |
| 160.0 | A | 99, -0.74 |
| 160.1 | A | 100, -0.75 |
| 161.9 | A | 96, -0.72 |
| 165.2 | A | 97, -0.75 |
| 168.4 | A | 98, -0.77 |
| 169.8 | A | 99, -0.79 |
| 171.2 | A | 100, -0.80 |

For a small change of mass, or a mode that the element dominates, and unless the mode mixes with a near one of its own symmetry, a shift is close to ω[√(1 − s(1 − m/m′)) − 1], where m and m′ are the two masses and s is the element's share of the kinetic energy. That is exact for a diatomic molecule, and for any mode to first order in the change of mass. For the mode at 171 cm⁻¹ (A) with ¹²³Sb that is 171.2 × [√(1 − 1.000 × 0.0093) − 1] = -0.80 cm⁻¹, against -0.80 from the whole matrix. The shifts are harmonic, and leave out the change of volume and the disorder of a mixture of isotopes.

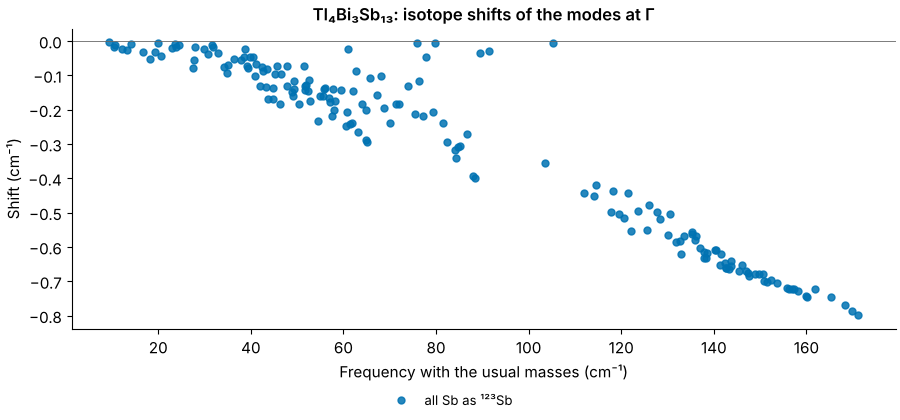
How far each real mode at Γ of ordering F2-48 (P1) moves when all atoms of one element are given another isotope's mass.
